# The melt: density, structure, diffusion and viscosity: Rb3Sb5Br28, polymorph S1

The nominal charges in Rb3Sb5Br28 are Rb +1, Sb +5 and Br -1.

Classical molecular dynamics of the melt in a learned interatomic potential, with diffusion from mean squared displacements and viscosity from the Green–Kubo relation. A melt has no memory of a polymorph, so this holds for the composition. The box holds 288 atoms for 82 ps, so the melt cannot part into two liquids or lose a gas as a real one might, and diffusion in so small a box is somewhat too slow. The nuclei are classical, and the potential has no explicit electrons.

A box of 288 atoms was melted at 1115 K and drawn out into a cube. Copies were run at 1.05, 1.2 and 1.35 times 580 K, a working value that was set from the runs on polymorph S1 and is not a melting point. Each settled for 12 ps and was measured for 20 ps at zero pressure, and then ran for 50 ps at its mean volume with a weak thermostat. The time step was 3 fs.

A run is left out if it swelled to over 2.5 times the volume of the crystal at rest, as when something boils off, or if its volume drifted steadily by over 6% from the first three tenths of the measured stretch to the last three. So is any run hotter than one that swelled.

| T (K) | Volume over the crystal's | Drift (%) | Kept |
| --- | --- | --- | --- |
| 610 | 1.36 ± 0.02 | 1.1 | yes |
| 700 | 1.41 ± 0.02 | 2.0 | yes |
| 780 | 1.44 ± 0.01 | -0.8 | yes |

## Density and heat capacity

The enthalpy is measured from the crystal at rest, whose volume is 34.26 Å³ per atom. Errors are from five blocks, and are doubled, since a melt's blocks are correlated. The density is 1.66054 × 86.181/V, where 86.181 is the mean atomic mass.

| T set (K) | T found (K) | Enthalpy (meV/atom) | V (Å³/atom) | Density (g/cm³) |
| --- | --- | --- | --- | --- |
| 610 | 621 | 222.6 ± 4.6 | 46.51 ± 0.67 | 3.077 ± 0.044 |
| 700 | 706 | 249.1 ± 2.3 | 48.35 ± 0.61 | 2.960 ± 0.037 |
| 780 | 779 | 274.2 ± 1.7 | 49.39 ± 0.37 | 2.897 ± 0.022 |

A melt that is still settling, or boiling, shows a drift. These are successive tenths of each measured stretch, as the enthalpy and V.

| Tenth | 610 K | 700 K | 780 K |
| --- | --- | --- | --- |
| 1 | 226.3, 47.38 | 254.7, 48.13 | 276.9, 49.70 |
| 2 | 219.8, 46.01 | 246.1, 47.50 | 268.2, 49.12 |
| 3 | 225.7, 46.46 | 243.3, 47.45 | 275.0, 49.90 |
| 4 | 223.6, 46.74 | 251.1, 48.28 | 279.7, 50.13 |
| 5 | 213.9, 45.43 | 255.4, 49.42 | 273.6, 49.32 |
| 6 | 215.0, 45.17 | 247.4, 48.85 | 272.8, 49.46 |
| 7 | 220.4, 46.49 | 244.8, 47.87 | 275.3, 48.76 |
| 8 | 224.4, 46.72 | 246.3, 47.89 | 272.7, 48.95 |
| 9 | 226.6, 47.00 | 251.5, 49.18 | 272.4, 49.16 |
| 10 | 230.3, 47.70 | 250.8, 48.93 | 275.5, 49.42 |

A straight line's slope is Σ (T − T̄) y / Σ (T − T̄)², with the temperatures found, and its error is from the points' errors or their scatter, whichever is larger. With y = ln V the expansion is 4.79/12506 = 383 ± 104 × 10⁻⁶/K, and with y the enthalpy the heat capacity is 4080/12506 = 0.3263 meV/K per atom, or 3.79 ± 0.36 k.

## Structure

g(r) is the density of one element's atoms at a distance r from another's, over their mean density. It was gathered in steps of 0.05 Å, and is printed in steps of 0.1 Å from the first that isn't empty.

At 610 K:

| r (Å) | Br–Br | Br–Rb | Br–Sb | Rb–Rb | Rb–Sb | Sb–Sb |
| --- | --- | --- | --- | --- | --- | --- |
| 2.15 | 0.06 | 0 | 0 | 0 | 0 | 0 |
| 2.25 | 0.92 | 0 | 0.01 | 0 | 0 | 0 |
| 2.35 | 0.83 | 0 | 0.87 | 0 | 0 | 0 |
| 2.45 | 0.19 | 0 | 8.29 | 0 | 0 | 0 |
| 2.55 | 0.08 | 0 | 12.14 | 0 | 0 | 0 |
| 2.65 | 0.07 | 0 | 6.17 | 0 | 0 | 0 |
| 2.75 | 0.06 | 0 | 1.86 | 0 | 0 | 0 |
| 2.85 | 0.07 | 0.02 | 0.56 | 0 | 0 | 0 |
| 2.95 | 0.08 | 0.13 | 0.38 | 0 | 0 | 0 |
| 3.05 | 0.12 | 0.51 | 0.28 | 0 | 0 | 0 |
| 3.15 | 0.19 | 1.24 | 0.33 | 0 | 0 | 0 |
| 3.25 | 0.42 | 2.17 | 0.39 | 0 | 0.01 | 0 |
| 3.35 | 0.94 | 2.95 | 0.42 | 0 | 0 | 0.02 |
| 3.45 | 1.65 | 3.21 | 0.48 | 0 | 0.01 | 0.01 |
| 3.55 | 2.29 | 2.98 | 0.48 | 0 | 0.02 | 0.02 |
| 3.65 | 2.48 | 2.65 | 0.54 | 0.04 | 0.03 | 0.04 |
| 3.75 | 2.32 | 2.28 | 0.48 | 0 | 0.06 | 0.05 |
| 3.85 | 1.94 | 1.91 | 0.50 | 0 | 0.16 | 0.10 |
| 3.95 | 1.56 | 1.69 | 0.45 | 0.06 | 0.21 | 0.09 |
| 4.05 | 1.30 | 1.47 | 0.44 | 0.05 | 0.53 | 0.18 |
| 4.15 | 1.10 | 1.25 | 0.42 | 0.08 | 0.86 | 0.27 |
| 4.25 | 1.02 | 1.12 | 0.40 | 0.11 | 1.48 | 0.41 |
| 4.35 | 0.93 | 0.98 | 0.40 | 0.23 | 1.78 | 0.39 |
| 4.45 | 0.88 | 0.90 | 0.44 | 0.16 | 2.34 | 0.53 |
| 4.55 | 0.86 | 0.87 | 0.50 | 0.37 | 2.76 | 0.59 |
| 4.65 | 0.80 | 0.81 | 0.51 | 0.31 | 2.96 | 0.83 |
| 4.75 | 0.78 | 0.81 | 0.55 | 0.49 | 3.12 | 0.86 |
| 4.85 | 0.79 | 0.74 | 0.58 | 0.43 | 2.87 | 0.84 |
| 4.95 | 0.86 | 0.71 | 0.70 | 0.56 | 2.73 | 0.83 |
| 5.05 | 0.96 | 0.76 | 0.75 | 0.72 | 2.46 | 0.81 |
| 5.15 | 0.99 | 0.72 | 0.81 | 0.64 | 2.27 | 0.85 |
| 5.25 | 0.93 | 0.73 | 0.85 | 0.79 | 1.99 | 0.95 |
| 5.35 | 0.86 | 0.74 | 0.93 | 0.68 | 1.88 | 1.00 |
| 5.45 | 0.86 | 0.73 | 0.96 | 1.15 | 1.62 | 0.99 |
| 5.55 | 0.88 | 0.77 | 1.04 | 1.31 | 1.47 | 0.92 |
| 5.65 | 0.88 | 0.76 | 1.15 | 1.43 | 1.44 | 0.91 |
| 5.75 | 0.90 | 0.85 | 1.18 | 1.31 | 1.22 | 0.92 |
| 5.85 | 0.92 | 0.89 | 1.23 | 1.25 | 1.09 | 0.79 |
| 5.95 | 0.91 | 0.95 | 1.26 | 1.38 | 0.97 | 0.91 |

At 700 K:

| r (Å) | Br–Br | Br–Rb | Br–Sb | Rb–Rb | Rb–Sb | Sb–Sb |
| --- | --- | --- | --- | --- | --- | --- |
| 2.15 | 0.11 | 0 | 0 | 0 | 0 | 0 |
| 2.25 | 0.89 | 0 | 0.02 | 0 | 0 | 0 |
| 2.35 | 0.80 | 0 | 1.21 | 0 | 0 | 0 |
| 2.45 | 0.25 | 0 | 8.31 | 0 | 0 | 0 |
| 2.55 | 0.12 | 0 | 12.22 | 0 | 0 | 0 |
| 2.65 | 0.07 | 0 | 6.36 | 0 | 0 | 0 |
| 2.75 | 0.07 | 0 | 2.06 | 0 | 0 | 0 |
| 2.85 | 0.06 | 0.04 | 0.71 | 0 | 0 | 0 |
| 2.95 | 0.07 | 0.17 | 0.42 | 0 | 0 | 0 |
| 3.05 | 0.12 | 0.66 | 0.34 | 0 | 0 | 0 |
| 3.15 | 0.23 | 1.46 | 0.36 | 0 | 0 | 0 |
| 3.25 | 0.48 | 2.25 | 0.39 | 0 | 0 | 0 |
| 3.35 | 0.98 | 2.93 | 0.46 | 0 | 0.01 | 0.01 |
| 3.45 | 1.65 | 2.99 | 0.45 | 0 | 0.02 | 0.03 |
| 3.55 | 2.25 | 2.93 | 0.47 | 0 | 0.01 | 0.04 |
| 3.65 | 2.46 | 2.70 | 0.48 | 0 | 0.02 | 0.06 |
| 3.75 | 2.31 | 2.35 | 0.45 | 0.02 | 0.06 | 0.11 |
| 3.85 | 1.91 | 1.86 | 0.45 | 0.04 | 0.11 | 0.10 |
| 3.95 | 1.60 | 1.69 | 0.44 | 0.04 | 0.26 | 0.17 |
| 4.05 | 1.30 | 1.45 | 0.42 | 0.11 | 0.52 | 0.23 |
| 4.15 | 1.11 | 1.34 | 0.42 | 0.11 | 0.98 | 0.38 |
| 4.25 | 1.00 | 1.10 | 0.39 | 0.10 | 1.32 | 0.40 |
| 4.35 | 0.92 | 1.00 | 0.40 | 0.18 | 1.92 | 0.41 |
| 4.45 | 0.89 | 1.00 | 0.46 | 0.12 | 2.15 | 0.49 |
| 4.55 | 0.84 | 0.89 | 0.47 | 0.28 | 2.65 | 0.64 |
| 4.65 | 0.83 | 0.84 | 0.53 | 0.39 | 2.83 | 0.63 |
| 4.75 | 0.79 | 0.82 | 0.58 | 0.40 | 2.72 | 0.68 |
| 4.85 | 0.79 | 0.79 | 0.63 | 0.67 | 2.83 | 0.75 |
| 4.95 | 0.85 | 0.76 | 0.70 | 0.80 | 2.68 | 0.78 |
| 5.05 | 0.97 | 0.74 | 0.74 | 0.78 | 2.63 | 0.83 |
| 5.15 | 0.98 | 0.75 | 0.80 | 0.91 | 2.40 | 1.01 |
| 5.25 | 0.94 | 0.74 | 0.89 | 1.01 | 2.05 | 0.95 |
| 5.35 | 0.86 | 0.77 | 0.96 | 0.93 | 1.88 | 0.92 |
| 5.45 | 0.87 | 0.77 | 1.03 | 1.05 | 1.73 | 1.01 |
| 5.55 | 0.87 | 0.79 | 1.05 | 1.22 | 1.66 | 0.93 |
| 5.65 | 0.90 | 0.85 | 1.11 | 1.28 | 1.56 | 0.95 |
| 5.75 | 0.88 | 0.87 | 1.18 | 1.52 | 1.32 | 0.96 |
| 5.85 | 0.90 | 0.93 | 1.22 | 1.49 | 1.23 | 0.79 |
| 5.95 | 0.92 | 0.98 | 1.25 | 1.45 | 1.17 | 0.91 |

At 780 K:

| r (Å) | Br–Br | Br–Rb | Br–Sb | Rb–Rb | Rb–Sb | Sb–Sb |
| --- | --- | --- | --- | --- | --- | --- |
| 2.15 | 0.12 | 0 | 0 | 0 | 0 | 0 |
| 2.25 | 0.96 | 0 | 0.03 | 0 | 0 | 0 |
| 2.35 | 0.89 | 0 | 1.22 | 0 | 0 | 0 |
| 2.45 | 0.26 | 0 | 8.34 | 0 | 0 | 0 |
| 2.55 | 0.11 | 0 | 12.06 | 0 | 0 | 0 |
| 2.65 | 0.07 | 0 | 6.42 | 0 | 0 | 0 |
| 2.75 | 0.07 | 0 | 2.08 | 0 | 0 | 0 |
| 2.85 | 0.07 | 0.08 | 0.74 | 0 | 0 | 0 |
| 2.95 | 0.10 | 0.33 | 0.44 | 0 | 0 | 0 |
| 3.05 | 0.12 | 0.77 | 0.34 | 0 | 0 | 0 |
| 3.15 | 0.26 | 1.55 | 0.35 | 0 | 0 | 0 |
| 3.25 | 0.52 | 2.45 | 0.40 | 0 | 0 | 0 |
| 3.35 | 1.00 | 2.69 | 0.45 | 0 | 0 | 0.01 |
| 3.45 | 1.63 | 3.00 | 0.43 | 0.03 | 0.01 | 0 |
| 3.55 | 2.12 | 2.79 | 0.50 | 0 | 0.04 | 0.05 |
| 3.65 | 2.35 | 2.48 | 0.51 | 0.05 | 0.08 | 0.04 |
| 3.75 | 2.24 | 2.15 | 0.48 | 0.02 | 0.09 | 0.06 |
| 3.85 | 1.88 | 1.90 | 0.46 | 0.04 | 0.19 | 0.13 |
| 3.95 | 1.57 | 1.64 | 0.45 | 0.04 | 0.33 | 0.18 |
| 4.05 | 1.32 | 1.42 | 0.45 | 0.17 | 0.68 | 0.20 |
| 4.15 | 1.10 | 1.33 | 0.42 | 0.22 | 0.95 | 0.31 |
| 4.25 | 1.00 | 1.11 | 0.41 | 0.24 | 1.45 | 0.32 |
| 4.35 | 0.94 | 1.04 | 0.44 | 0.21 | 1.85 | 0.47 |
| 4.45 | 0.87 | 0.91 | 0.48 | 0.50 | 2.33 | 0.57 |
| 4.55 | 0.84 | 0.87 | 0.49 | 0.40 | 2.72 | 0.55 |
| 4.65 | 0.81 | 0.82 | 0.54 | 0.56 | 2.55 | 0.81 |
| 4.75 | 0.81 | 0.82 | 0.58 | 0.67 | 2.69 | 0.76 |
| 4.85 | 0.80 | 0.80 | 0.62 | 0.96 | 2.45 | 0.79 |
| 4.95 | 0.86 | 0.76 | 0.70 | 0.92 | 2.34 | 0.94 |
| 5.05 | 0.97 | 0.73 | 0.75 | 0.91 | 2.20 | 0.88 |
| 5.15 | 0.98 | 0.78 | 0.78 | 1.06 | 2.04 | 0.88 |
| 5.25 | 0.95 | 0.75 | 0.85 | 1.01 | 1.86 | 0.97 |
| 5.35 | 0.89 | 0.76 | 0.90 | 1.20 | 1.65 | 0.91 |
| 5.45 | 0.87 | 0.80 | 0.99 | 1.24 | 1.68 | 1.02 |
| 5.55 | 0.90 | 0.83 | 1.04 | 1.26 | 1.46 | 0.92 |
| 5.65 | 0.88 | 0.82 | 1.12 | 1.38 | 1.41 | 1.00 |
| 5.75 | 0.92 | 0.87 | 1.13 | 1.23 | 1.31 | 0.95 |
| 5.85 | 0.93 | 0.88 | 1.20 | 1.24 | 1.16 | 0.93 |
| 5.95 | 0.93 | 0.92 | 1.21 | 1.35 | 1.07 | 0.85 |

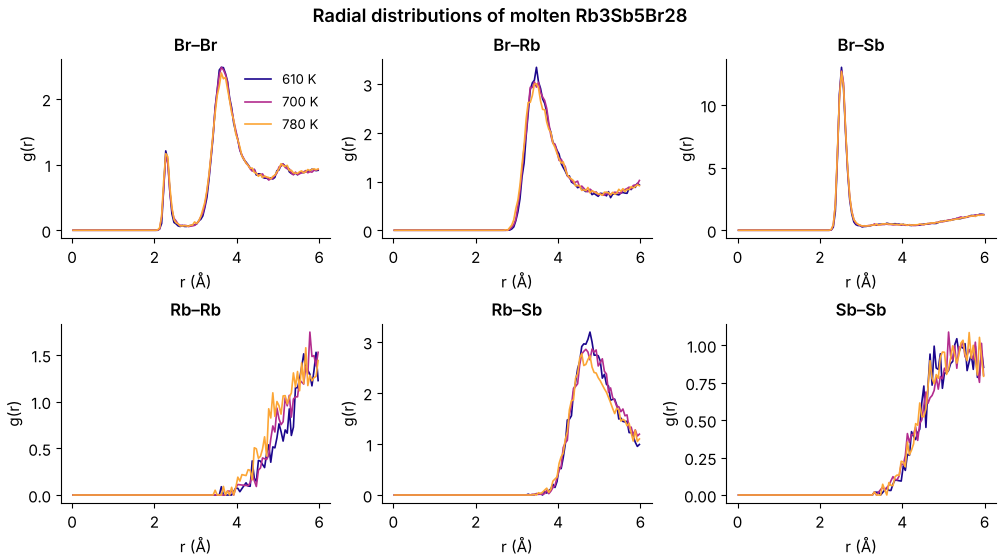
The radial distribution of each pair of elements in molten Rb3Sb5Br28, at 610, 700 and 780 K.

The number of neighbours is the integral of 4πr²ρ g(r) out to the minimum after the first peak, on the finer steps. A peak under 0.8 doesn't count, and a pair is left out unless g(r), smoothed, then falls to under 1 and under 0.6 of the peak within the range gathered.

| T (K) | Pair | Peak (Å) | Height | Minimum (Å) | Of the second round the first | Of the first round the second |
| --- | --- | --- | --- | --- | --- | --- |
| 610 | Br–Br | 2.27 | 1.2 | 2.75 | 0.25 | 0.25 |
| 700 | Br–Br | 2.27 | 1.1 | 2.85 | 0.26 | 0.26 |
| 780 | Br–Br | 2.27 | 1.2 | 2.75 | 0.26 | 0.26 |
| 610 | Br–Rb | 3.48 | 3.3 | 5.30 | 1.17 | 10.96 |
| 700 | Br–Rb | 3.43 | 3.0 | 5.10 | 1.06 | 9.92 |
| 780 | Br–Rb | 3.48 | 3.0 | 5.05 | 1.01 | 9.40 |
| 610 | Br–Sb | 2.53 | 13.0 | 3.10 | 0.76 | 4.23 |
| 700 | Br–Sb | 2.53 | 12.7 | 3.10 | 0.75 | 4.23 |
| 780 | Br–Sb | 2.53 | 12.6 | 3.15 | 0.75 | 4.17 |

The same integral, out to about a covalent bond's length, shows bonds between elements that were given negative nominal charges, which those charges don't allow for. The crystal's are counted for as many atoms. All runs began from one melt, so any beyond the crystal's may have formed while that was made.

| T (K) | Pair | Within (Å) | Bonds in the box |
| --- | --- | --- | --- |
| crystal at rest | Br–Br | 2.75 | 16.0 |
| 610 | Br–Br | 2.75 | 27.9 |
| 700 | Br–Br | 2.75 | 28.2 |
| 780 | Br–Br | 2.75 | 29.4 |

## Diffusion

The mean squared displacement of Br, in Å²:

| Time (ps) | 610 K | 700 K | 780 K |
| --- | --- | --- | --- |
| 0.1 | 0.14 | 0.16 | 0.18 |
| 0.2 | 0.41 | 0.47 | 0.51 |
| 0.3 | 0.70 | 0.82 | 0.89 |
| 0.4 | 1.03 | 1.21 | 1.33 |
| 0.7 | 2.06 | 2.47 | 2.75 |
| 1.2 | 3.50 | 4.32 | 4.90 |
| 1.9 | 5.17 | 6.52 | 7.52 |
| 3.1 | 7.51 | 9.76 | 11.40 |
| 5.0 | 10.42 | 14.13 | 17.08 |
| 7.5 | 14.13 | 19.82 | 24.48 |
| 10.0 | 17.61 | 24.89 | 31.38 |
| 12.5 | 20.58 | 29.66 | 38.45 |
| 15.0 | 23.75 | 34.71 | 45.49 |
| 17.5 | 26.92 | 39.36 | 52.04 |
| 20.0 | 30.16 | 43.93 | 58.95 |

The mean squared displacement of Rb, in Å²:

| Time (ps) | 610 K | 700 K | 780 K |
| --- | --- | --- | --- |
| 0.1 | 0.16 | 0.18 | 0.20 |
| 0.2 | 0.51 | 0.58 | 0.63 |
| 0.3 | 0.86 | 0.99 | 1.09 |
| 0.4 | 1.18 | 1.36 | 1.51 |
| 0.7 | 2.01 | 2.36 | 2.69 |
| 1.2 | 3.29 | 3.90 | 4.50 |
| 1.9 | 4.85 | 5.92 | 6.79 |
| 3.1 | 7.28 | 9.04 | 10.59 |
| 5.0 | 10.48 | 13.12 | 16.30 |
| 7.5 | 14.96 | 19.01 | 23.75 |
| 10.0 | 19.01 | 24.40 | 31.65 |
| 12.5 | 23.56 | 31.18 | 39.15 |
| 15.0 | 27.23 | 37.95 | 47.19 |
| 17.5 | 31.63 | 45.01 | 53.64 |
| 20.0 | 36.21 | 50.31 | 60.26 |

The mean squared displacement of Sb, in Å²:

| Time (ps) | 610 K | 700 K | 780 K |
| --- | --- | --- | --- |
| 0.1 | 0.07 | 0.08 | 0.08 |
| 0.2 | 0.19 | 0.21 | 0.23 |
| 0.3 | 0.32 | 0.37 | 0.40 |
| 0.4 | 0.50 | 0.58 | 0.63 |
| 0.7 | 1.01 | 1.21 | 1.34 |
| 1.2 | 1.79 | 2.25 | 2.52 |
| 1.9 | 2.74 | 3.58 | 4.10 |
| 3.1 | 4.07 | 5.70 | 6.54 |
| 5.0 | 5.79 | 8.68 | 10.19 |
| 7.5 | 8.14 | 12.60 | 15.29 |
| 10.0 | 10.46 | 15.97 | 20.38 |
| 12.5 | 12.49 | 19.26 | 26.03 |
| 15.0 | 14.25 | 22.65 | 32.24 |
| 17.5 | 16.25 | 25.98 | 38.02 |
| 20.0 | 18.51 | 29.33 | 43.76 |

D is a sixth of the slope between a tenth and four tenths of the run, with an error from resampling the atoms. The table has it in 10⁻⁵ cm²/s, which is a tenth of an Å²/ps.

| Element | 610 K | 700 K | 780 K |
| --- | --- | --- | --- |
| Br | 2.16 ± 0.10 | 3.28 ± 0.17 | 4.63 ± 0.28 |
| Rb | 2.82 ± 0.42 | 4.21 ± 0.64 | 4.92 ± 0.70 |
| Sb | 1.38 ± 0.13 | 2.27 ± 0.23 | 3.75 ± 0.64 |

No ionic conductivity is given for a run that isn't fluid, or in which 3% of the anions or more are bonded to one another.

## Viscosity

The viscosity is V/kT times the integral of a shear stress's correlation with itself. Five independent shear stresses were followed, each in two halves of the run, and the error is the standard error of those ten. The table has the integral in mPa s against its upper limit.

| Limit (ps) | 610 K | 700 K | 780 K |
| --- | --- | --- | --- |
| 0.2 | 0.45 ± 0.03 | 0.40 ± 0.03 | 0.36 ± 0.02 |
| 0.4 | 0.60 ± 0.07 | 0.49 ± 0.05 | 0.45 ± 0.03 |
| 0.6 | 0.70 ± 0.09 | 0.50 ± 0.07 | 0.48 ± 0.04 |
| 0.8 | 0.80 ± 0.11 | 0.55 ± 0.07 | 0.51 ± 0.05 |
| 1.0 | 0.89 ± 0.14 | 0.57 ± 0.08 | 0.54 ± 0.05 |
| 1.2 | 0.91 ± 0.16 | 0.57 ± 0.09 | 0.55 ± 0.06 |
| 1.4 | 0.97 ± 0.17 | 0.60 ± 0.09 | 0.57 ± 0.07 |
| 1.6 | 1.00 ± 0.19 | 0.57 ± 0.10 | 0.55 ± 0.08 |
| 1.8 | 1.04 ± 0.20 | 0.57 ± 0.11 | 0.58 ± 0.08 |
| 2.0 | 1.09 ± 0.22 | 0.57 ± 0.10 | 0.59 ± 0.09 |
| 2.2 | 1.10 ± 0.23 | 0.56 ± 0.11 | 0.60 ± 0.09 |
| 2.4 | 1.10 ± 0.25 | 0.55 ± 0.11 | 0.59 ± 0.09 |
| 2.6 | 1.11 ± 0.26 | 0.53 ± 0.12 | 0.57 ± 0.10 |
| 2.8 | 1.08 ± 0.27 | 0.56 ± 0.11 | 0.53 ± 0.10 |
| 3.0 | 1.08 ± 0.27 | 0.58 ± 0.11 | 0.53 ± 0.10 |
| 3.2 | 1.07 ± 0.28 | 0.56 ± 0.11 | 0.53 ± 0.09 |
| 3.4 | 1.04 ± 0.29 | 0.56 ± 0.10 | 0.51 ± 0.11 |
| 3.6 | 1.04 ± 0.28 | 0.54 ± 0.12 | 0.51 ± 0.11 |
| 3.8 | 1.03 ± 0.28 | 0.53 ± 0.12 | 0.48 ± 0.11 |
| 4.0 | 1.01 ± 0.28 | 0.52 ± 0.12 | 0.45 ± 0.10 |

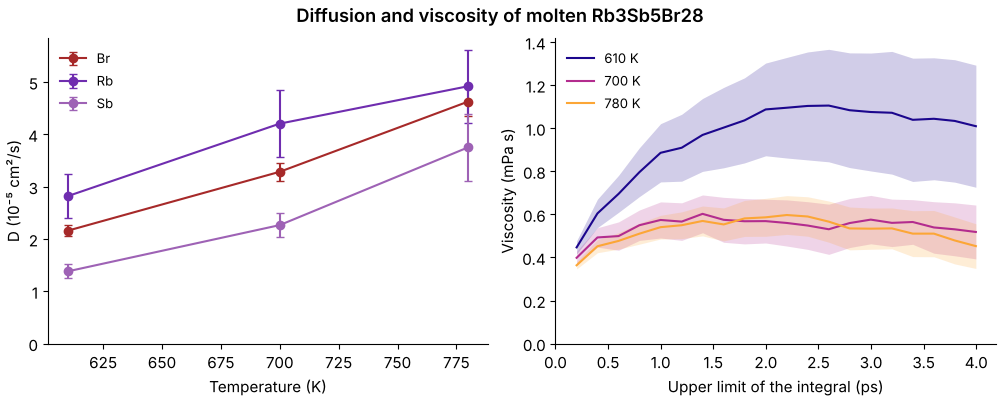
Each element's diffusion coefficient in molten Rb3Sb5Br28 against temperature (left), and the Green–Kubo integral of its shear stress with its standard error (right). Its noise grows with the limit, so a viscosity is read from the first stretch that rises by under 15%, if there is one, and leaves out any later drift.

Noise grows with the limit, so the value taken is the mean over the first stretch, from 0.6, 1, 1.4 or 2 ps to twice that, in which the integral rises by under 15%. Half that stretch's change is added to its error in quadrature. Failing such a stretch the last is used, and gives only a lower limit if the rise is larger than the error. At 610 K it is 1.06 ± 0.23 mPa s, from 1.4 to 2.8 ps. At 700 K it is 0.55 ± 0.08 mPa s, from 0.6 to 1.2 ps. At 780 K it is 0.56 ± 0.08 mPa s, from 1 to 2 ps.
